# Permittivity and Born charges: FrMnCl3, polymorph S46

The nominal charges in FrMnCl3 are Fr +1, Mn +2 and Cl -1.

## The electrons' response

A steady field polarises the electrons while the nuclei stay where they are. Density-functional perturbation theory gives that response, local fields included, here in HSE06 in our DFT code, starting from a mesh of 3×3×3 k-points. The cell is the one that was relaxed for the vibrations, in r²SCAN+rVV10 with a Hubbard U of 2.74 eV on Mn, and the axes are its Cartesian ones. The gap in this run is 5.43 eV.

It printed the following, with the sites numbered from 0 in the order Cl1, Cl2, Cl3, Cl4, Cl5, Cl6, Mn1, Mn2, Fr1, Fr2.

```
  ε∞ (high-frequency dielectric tensor):
        2.880020     0.000000     0.000000
        0.000000     2.880020     0.000000
        0.000000     0.000000     3.043217
  Born effective charges Z* (e; rows j = field, columns β = displacement):
    site 0:
        -1.25885   -0.21874   -0.00000
        -0.21874   -1.00627   -0.00000
         0.00000    0.00000   -1.33335
    site 1:
        -1.25885    0.21874    0.00000
         0.21874   -1.00627   -0.00000
        -0.00000    0.00000   -1.33335
    site 2:
        -1.25885    0.21874    0.00000
         0.21874   -1.00627   -0.00000
        -0.00000    0.00000   -1.33335
    site 3:
        -1.25885   -0.21874   -0.00000
        -0.21874   -1.00627   -0.00000
         0.00000    0.00000   -1.33335
    site 4:
        -0.87999    0.00000   -0.00000
         0.00000   -1.38513    0.00000
        -0.00000   -0.00000   -1.33335
    site 5:
        -0.87999    0.00000    0.00000
         0.00000   -1.38513    0.00000
         0.00000   -0.00000   -1.33335
    site 6:
         1.90892   -0.00000   -0.00000
        -0.00000    1.90892    0.00000
        -0.00000    0.00000    2.69782
    site 7:
         1.90892   -0.00000   -0.00000
        -0.00000    1.90892    0.00000
        -0.00000    0.00000    2.69782
    site 8:
         1.48876   -0.00000    0.00000
        -0.00000    1.48876    0.00000
         0.00000    0.00000    1.30221
    site 9:
         1.48876    0.00000    0.00000
         0.00000    1.48876    0.00000
         0.00000    0.00000    1.30221
  Z* charge neutrality: 4.270e-5 e pre-enforcement
```

The principal values of the electronic permittivity ε∞ are 2.880, 2.880 and 3.043, with a mean of 2.934. Their square roots, 1.697, 1.697 and 1.744, are the refractive indices well below the gap and above the vibrations.

The log of the vibrations tells of the spins and the U.

With spin, this code has no perturbation theory for an electric field in r²SCAN, so that is in the hybrid HSE06, without a U, on the same structure and in the same spin order.

## Born charges

A Born charge Z*(αβ) is the dipole along α that appears for each Å that the atom moves along β, which is also the force along β in a field along α. The charges have to sum to zero over the cell. Our DFT code's raw ones missed that by 4.3e-05 e, which it took off itself. The printed tensors come to the following in e, for one atom of each site:

| Site | Atoms | Mean | Principal values of the symmetric part |
| --- | --- | --- | --- |
| Cl1 | 6 | -1.199 | -1.39 -1.33 -0.88 |
| Mn1 | 2 | 2.172 | 1.91 1.91 2.70 |
| Fr1 | 2 | 1.427 | 1.30 1.49 1.49 |

The mean Born charges are -1.20 on Cl (nominally -1), +2.17 on Mn (nominally +2) and +1.43 on Fr (nominally +1). A Born charge differs from the ion's own charge because electrons shift along the bonds as their lengths change. The nominal charges are only those assumed for the formula, and needn't be the ions' own.

## The lattice's part

In a slow field the ions move too, along the modes that were calculated for the vibrations at Γ. A mode with the mass-weighted eigenvector e has the dipole p(α) = Σ Z*(αβ) e(β)/√m, summed over the atoms, and adds 4π(e²/4πε₀) p(α) p(β)/(V ω²) to the permittivity, where e²/4πε₀ = 14.400 eV Å.

For the mode that adds most, at 67 cm⁻¹ (E1u), |p|² is 0.08822 e²/amu, summed over its partners, ω² is 0.01663 eV/Å²/amu and V is 287.82 Å³. So it adds 4π × 14.400 × 0.08822/(287.82 × 0.01663) = 3.335 to the trace, or 1.112 to the mean. All the real modes that carry a dipole follow.

| cm⁻¹ | Symmetry | Dipole p (e/√amu) | Δε xx | yy | zz | yz | xz | xy | Mean |
| --- | --- | --- | --- | --- | --- | --- | --- | --- | --- |
| 44.8 | A2u | 0.0000 0.0000 -0.1689 | 0.000 | 0.000 | 2.428 | 0.000 | 0.000 | 0.000 | 0.809 |
| 67.3 | E1u | 0.1977 0.0708 0.0000; -0.0708 0.1977 0.0000 | 1.667 | 1.667 | 0.000 | 0.000 | 0.000 | 0.000 | 1.112 |
| 148.7 | E1u | -0.2013 -0.1258 0.0000; 0.1258 -0.2013 0.0000 | 0.435 | 0.435 | 0.000 | 0.000 | 0.000 | 0.000 | 0.290 |
| 172.5 | A2u | 0.0000 0.0000 -0.7433 | 0.000 | 0.000 | 3.173 | 0.000 | 0.000 | 0.000 | 1.058 |
| 236.3 | E1u | -0.4826 -0.2170 0.0000; -0.2170 0.4826 0.0000 | 0.857 | 0.857 | 0.000 | 0.000 | 0.000 | 0.000 | 0.572 |

With ε∞, the static permittivity is:

```
5.840  0.000  0.000
0.000  5.840  0.000
0.000  0.000  8.644
```

Its principal values are 5.84, 5.84 and 8.64, with a mean of 6.77, of which the lattice gives 57%. It is the value at fixed cell shape, harmonic and at 0 K.

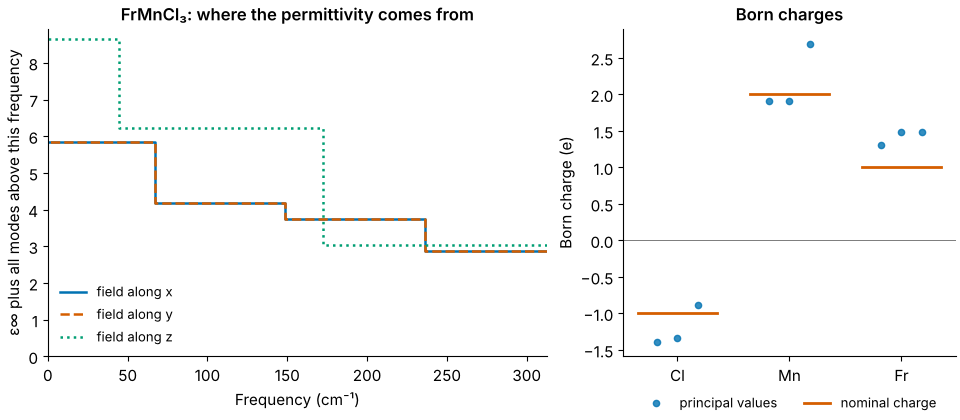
Left: the diagonal entries of the permittivity of polymorph S46 of FrMnCl3, as ε∞ plus what each real polar mode adds, summed from the highest mode down, so that they reach the static values at zero frequency. Right: the three principal values of the Born charge of each site, by element.

## Longitudinal modes

A long longitudinal wave of polarisation carries its own field, which stiffens it. For a wave along the unit vector q, the dynamical matrix gains 4π(e²/4πε₀) (q·p)(q·p)′/(V q·ε∞·q) between any two polar modes. The table has the polar modes' frequencies in cm⁻¹, in order, without that field and for waves along each axis. A row needn't be one mode throughout, since the field mixes them.

| No field | q along x | q along y | q along z |
| --- | --- | --- | --- |
| 44.8 | 44.8 | 44.8 | 52.5 |
| 67.3 | 67.3 | 67.3 | 67.3 |
| 67.3 | 78.8 | 78.8 | 67.3 |
| 148.7 | 148.7 | 148.7 | 148.7 |
| 148.7 | 156.6 | 156.6 | 148.7 |
| 172.5 | 172.5 | 172.5 | 236.3 |
| 236.3 | 236.3 | 236.3 | 236.3 |
| 236.3 | 272.6 | 272.6 | 248.3 |

The Lyddane–Sachs–Teller relation checks the bookkeeping: the product of the squared frequencies with the field, over that without it, has to equal ε(0)/ε∞ along q. Along x the product is 2.028, and 5.840/2.880 = 2.028. Along y the product is 2.028, and 5.840/2.880 = 2.028. Along z the product is 2.840, and 8.644/3.043 = 2.840.

Over all directions the highest polar vibration reaches 273 cm⁻¹, against 236 without the field.

## Error bars

The response was calculated again on the same structure on a mesh of 4×3×3, to see how much rests on the k-points. That run printed:

```
  ε∞ (high-frequency dielectric tensor):
        2.880108     0.000000     0.000000
        0.000000     2.880108     0.000000
        0.000000     0.000000     3.045759
  Born effective charges Z* (e; rows j = field, columns β = displacement):
    site 0:
        -1.25883   -0.21873   -0.00000
        -0.21873   -1.00627   -0.00000
         0.00000    0.00000   -1.33335
    site 1:
        -1.25883    0.21873    0.00000
         0.21873   -1.00627   -0.00000
        -0.00000    0.00000   -1.33335
    site 2:
        -1.25883    0.21873    0.00000
         0.21873   -1.00627   -0.00000
        -0.00000    0.00000   -1.33335
    site 3:
        -1.25883   -0.21873   -0.00000
        -0.21873   -1.00627   -0.00000
         0.00000    0.00000   -1.33335
    site 4:
        -0.87999    0.00000   -0.00000
         0.00000   -1.38511    0.00000
        -0.00000   -0.00000   -1.33335
    site 5:
        -0.87999    0.00000    0.00000
         0.00000   -1.38511    0.00000
         0.00000   -0.00000   -1.33335
    site 6:
         1.90891    0.00000   -0.00000
        -0.00000    1.90891    0.00000
        -0.00000    0.00000    2.69780
    site 7:
         1.90891    0.00000   -0.00000
        -0.00000    1.90891    0.00000
        -0.00000    0.00000    2.69780
    site 8:
         1.48873   -0.00000    0.00000
        -0.00000    1.48873    0.00000
         0.00000    0.00000    1.30225
    site 9:
         1.48873    0.00000    0.00000
         0.00000    1.48873    0.00000
         0.00000    0.00000    1.30225
  Z* charge neutrality: 4.188e-5 e pre-enforcement
```

Its mean ε∞ is 2.9353, and its Born charges differ from the first run's by at most 0.001 e.

The mean of ε∞ is 2.93 ± 0.01. Worked out again, it changes by 0.001 with the field's response from the other k-mesh.

The mean static permittivity is 6.77 ± 0.01. Worked out again, it changes by 0.008 with every frequency raised by 0.07%, as the tests moved the first frozen mode, with its noise added in quadrature; by 0.001 with the field's response from the other k-mesh. In quadrature those give 0.008.

The error bars are numerical, and rounded up. They leave out the functional's own error, which is usually the larger, and all effects of temperature.

```
Our DFT code, HSE06 with spin, ε∞ and the Born charges: 10 atoms (P6_3/mmc at rest), 3×3×3 k-points, 500 eV, 70 s on one NVIDIA H100 GPU
Our DFT code, HSE06 with spin, ε∞ and the Born charges on the finer mesh: 10 atoms (P6_3/mmc at rest), 4×3×3 k-points, 500 eV, 92 s on one NVIDIA H100 GPU
```

## Limits

The static value is harmonic, at 0 K and fixed cell shape, and leaves out any conduction by ions or electrons.
